# The defects' optical transitions: Se4Si3Cl4, polymorph S1

The nominal charges in Se4Si3Cl4 are Se +4, Si -4 and Cl -1.

Light moves an electron faster than the atoms can follow. So a defect absorbs at its level's distance from a band plus the energy by which its new charge then relaxes, and emits at that distance less the relaxation of its old one. Each of those relaxation energies needs one charge calculated with the atoms where the other charge had left them.

The supercell of 66 atoms, the settings of VASP's r²SCAN+rVV10, the formation energy and the crystal's chemical potentials are those of the native point defects. There the perfect cell's energy was −696.4931 eV, and HSE06's band edges gave E_v = 0.775 eV and a gap of 3.63 eV.

In such a cell the atoms screen the old charge q′, and only the electrons screen the new one, q. A unit charge's images cost 0.4277 eV with the electronic permittivity (as DFT gave it for the dielectric response, with principal values of 3.14, 3.98 and 4.22) and 0.3488 eV with the static one, so the relaxed atoms hold a charge p = −q′(1 − 0.3488/0.4277). After Gake, Kumagai, Freysoldt and Oba, the correction is then the old charge's own, less 0.4277(q′ + p)², plus 0.4277(q + p)², less (q + p)C + (q − q′)C′. C is the constant by which the sudden change of potential at the far atoms differs from a point charge's, and C′ is the old charge's such constant, from its table. That point charge is put on the atom with the largest share of the orbital, if that is over a quarter, and otherwise on the defect. A transition's error bar has those two constants' scatter and the two states' change with k. Levels in the gap were taken with common defects first. The list needn't be complete, and some of its defects may be rare.

## The Se vacancy (−1/−2)

Among the native defects, the two relaxed states gave these values.

| State | E_defect − E_perfect (eV) | Far atoms' constant (V) | E_corr (eV) | E_f against the pure elements, at E_F = 0 (eV) |
|---|---|---|---|---|
| Se vacancy at −1 | 19.365 | 0.055 | 0.404 | 4.84 |
| Se vacancy at −2 | 22.737 | 0.004 | 1.404 | 8.44 |

At charge −1, with the atoms of charge −2, VASP ended with these iterations and levels, in eV.

```
       N       E                     dE             d eps       ncg     rms          rms(c)
...
DAV:  11    -0.676602481571E+03    0.10439E-01   -0.27428E-02  1008   0.425E-01    0.390E-01
DAV:  12    -0.676594448422E+03    0.80331E-02   -0.12954E-02  1032   0.309E-01    0.152E-01
DAV:  13    -0.676590185143E+03    0.42633E-02   -0.70189E-03   976   0.235E-01    0.100E-01
DAV:  14    -0.676588133161E+03    0.20520E-02   -0.50428E-03  1008   0.204E-01    0.745E-02
DAV:  15    -0.676588169535E+03   -0.36374E-04   -0.30880E-03   800   0.105E-01    0.607E-02
DAV:  16    -0.676588147460E+03    0.22074E-04   -0.12997E-04   528   0.294E-02
   1 F= -.67658815E+03 E0= -.67658815E+03  d E =-.880248E-13  mag=     1.0000

  free  energy   TOTEN  =      -676.58814746 eV
  energy  without entropy=     -676.58814746  energy(sigma->0) =     -676.58814746

 spin component 1
 k-point     1 :       0.2300    0.2700    0.2080
  band No.  band energies     occupation
    185       1.0585      1.00000
    186       1.0957      1.00000
    187       1.1463      1.00000
    188       1.2309      1.00000
    189       1.3427      1.00000
    190       2.0382      1.00000
    191       4.2188      0.00000
    192       4.2844      0.00000
    193       4.4577      0.00000
    194       4.5176      0.00000
    195       4.5528      0.00000
    196       4.6623      0.00000
 spin component 2
 k-point     1 :       0.2300    0.2700    0.2080
  band No.  band energies     occupation
    184       1.0007      1.00000
    185       1.0902      1.00000
    186       1.1167      1.00000
    187       1.1868      1.00000
    188       1.2842      1.00000
    189       1.3808      1.00000
    190       2.7121      0.00000
    191       4.2647      0.00000
    192       4.3832      0.00000
    193       4.4936      0.00000
    194       4.5687      0.00000
    195       4.5963      0.00000
```

This single point took 3 min of wall time on 16 CPU cores. Its potentials at the atoms were these, and are compared with those of the old charge's relaxed cell. Its atoms are Si 1 to 18, Cl 19 to 42 and Se 43 to 65.

```
       1 -91.4012       2 -91.3955       3 -92.7641       4 -92.7651       5 -91.4069
       6 -91.2194       7 -91.2981       8 -91.0248       9 -92.7198      10 -92.7489
      11 -91.3389      12 -91.2947      13 -90.8345      14 -91.1904      15 -92.7321
      16 -92.7335      17 -91.1097      18 -91.3692      19 -97.9890      20 -98.0244
      21 -97.9692      22 -98.0010      23 -98.0193      24 -98.0003      25 -97.9793
      26 -98.0078      27 -97.9577      28 -97.9833      29 -98.0110      30 -97.9670
      31 -97.9660      32 -97.9790      33 -97.9951      34 -97.9572      35 -97.9676
      36 -97.9770      37 -98.0293      38 -97.9607      39 -97.9657      40 -97.9840
      41 -98.0423      42 -98.0027      43 -60.5011      44 -60.4353      45 -60.4155
      46 -60.4077      47 -60.3824      48 -60.3119      49 -60.4039      50 -60.3510
      51 -60.3886      52 -60.2042      53 -60.3408      54 -60.2311      55 -60.3989
      56 -60.1949      57 -60.1013      58 -60.3949      59 -60.0739      60 -60.3556
      61 -59.9972      62 -60.2147      63 -60.2956      64 -60.3933      65 -59.9930
```

Here p = 0.369, and C = 0.056 V with a scatter of 0.123 V, so the correction is 1.404 − 0.4277 × (−1.631)² + 0.4277 × (−0.631)² − (−0.631)(0.056) − (+1)(0.004) = +0.467 eV. Charge −1 then relaxes by (−676.5882 + (0.467)) − (−677.1284 + (0.404)) = 0.60 eV.

At charge −2, with the atoms of charge −1, VASP ended with these iterations and levels, in eV.

```
       N       E                     dE             d eps       ncg     rms          rms(c)
...
DAV:   5    -0.673400569414E+03    0.21512E-02   -0.91531E-03   456   0.183E-01    0.298E-01
DAV:   6    -0.673399084280E+03    0.14851E-02   -0.25765E-03   488   0.117E-01    0.126E-01
DAV:   7    -0.673398561178E+03    0.52310E-03   -0.10419E-03   416   0.760E-02    0.673E-02
DAV:   8    -0.673398339745E+03    0.22143E-03   -0.40618E-04   336   0.565E-02    0.369E-02
DAV:   9    -0.673398185130E+03    0.15462E-03   -0.35032E-04   288   0.579E-02    0.201E-02
DAV:  10    -0.673398175974E+03    0.91559E-05   -0.24673E-04   288   0.304E-02
   1 F= -.67339818E+03 E0= -.67339818E+03  d E =-.420472E-15

  free  energy   TOTEN  =      -673.39817597 eV
  energy  without entropy=     -673.39817597  energy(sigma->0) =     -673.39817597

 k-point     1 :       0.2300    0.2700    0.2080
  band No.  band energies     occupation
    185       1.1941      2.00000
    186       1.3372      2.00000
    187       1.4871      2.00000
    188       1.5804      2.00000
    189       1.7318      2.00000
    190       3.7880      2.00000
    191       4.2960      0.00000
    192       4.5114      0.00000
    193       4.5653      0.00000
    194       4.6877      0.00000
    195       4.7121      0.00000
    196       4.7616      0.00000
```

This single point took 2 min of wall time on 16 CPU cores. Its potentials at the atoms were these, and are compared with those of the old charge's relaxed cell. Its atoms are Si 1 to 18, Cl 19 to 42 and Se 43 to 65.

```
       1 -91.3794       2 -91.4448       3 -93.0602       4 -92.9737       5 -91.3758
       6 -91.0724       7 -91.0741       8 -89.8828       9 -92.9076      10 -92.9079
      11 -91.2427      12 -91.1510      13 -89.3616      14 -90.7916      15 -92.8820
      16 -92.9661      17 -90.8856      18 -91.3812      19 -98.1877      20 -98.3019
      21 -98.1638      22 -98.2996      23 -98.3012      24 -98.2404      25 -98.1576
      26 -98.2903      27 -98.1472      28 -98.1582      29 -98.2277      30 -98.1177
      31 -98.1712      32 -98.1291      33 -98.2456      34 -98.1398      35 -98.2332
      36 -98.1236      37 -98.1230      38 -98.1716      39 -98.1189      40 -98.1661
      41 -98.1944      42 -98.0814      43 -60.4104      44 -60.4517      45 -60.4668
      46 -60.4735      47 -60.3422      48 -60.2664      49 -60.4538      50 -60.2077
      51 -60.1977      52 -59.9754      53 -60.3181      54 -59.7800      55 -60.2938
      56 -60.0989      57 -59.6610      58 -60.4039      59 -59.6841      60 -60.0527
      61 -59.6460      62 -60.0841      63 -60.2371      64 -60.3838      65 -58.9750
```

Here p = 0.184, and C = −0.067 V with a scatter of 0.126 V, so the correction is 0.404 − 0.4277 × (−0.816)² + 0.4277 × (−1.816)² − (−1.816)(−0.067) − (−1)(0.055) = +1.463 eV. Charge −2 then relaxes by (−673.3982 + (1.463)) − (−673.7558 + (1.404)) = 0.42 eV.

The level is the difference of the two formation energies, 8.44 − (4.84) = 3.60 eV above the valence band. Between the two relaxed structures the atoms move by ΔQ = √(Σ m Δr²) = 9.15 amu^½ Å, and the furthest by 0.49 Å. ΔQ counts only the supercell's atoms, so the frequency takes the relaxation energies E′ before any correction, 0.540 eV at charge −1 and 0.358 eV at −2. Taking that one coordinate as harmonic, ħω = ħ√(2E′)/ΔQ is then 7.3 and 6.0 meV. The Huang–Rhys factors, the corrected energies over those, are 82.2 and 69.6. An emission band's width is √(8 ln 2) S_g ħω_g √(coth(ħω_e/2kT)/S_e), where g is the state that it ends in and e the one that it starts from.

| The carrier comes from or goes to the | Zero-phonon line (eV) | Absorption (eV) | Emission (eV) | Width at 300 K (eV) |
|---|---|---|---|---|
| conduction band | 3.63 − 3.60 = 0.03 | 0.03 + 0.60 = 0.63 ± 0.28 | 0.03 − 0.42 = −0.39 ± 0.28 (so no light) |  |
| valence band | 3.60 | 3.60 + 0.42 = 4.01 ± 0.28 | 3.60 − 0.60 = 2.99 ± 0.28 | 0.50 |

## The Se vacancy (0/−1)

Among the native defects, the two relaxed states gave these values.

| State | E_defect − E_perfect (eV) | Far atoms' constant (V) | E_corr (eV) | E_f against the pure elements, at E_F = 0 (eV) |
|---|---|---|---|---|
| Se vacancy at 0 | 16.083 | 0.000 | 0.000 | 1.93 |
| Se vacancy at −1 | 19.365 | 0.055 | 0.404 | 4.84 |

At charge 0, with the atoms of charge −1, VASP ended with these iterations and levels, in eV.

```
       N       E                     dE             d eps       ncg     rms          rms(c)
...
DAV:   3    -0.679745068847E+03    0.10454E-01   -0.53448E-01   440   0.118E+00    0.155E+00
DAV:   4    -0.679738964005E+03    0.61048E-02   -0.65051E-02   440   0.484E-01    0.444E-01
DAV:   5    -0.679737587150E+03    0.13769E-02   -0.85454E-03   456   0.156E-01    0.249E-01
DAV:   6    -0.679737071301E+03    0.51585E-03   -0.17640E-03   448   0.891E-02    0.108E-01
DAV:   7    -0.679736912169E+03    0.15913E-03   -0.45070E-04   352   0.474E-02    0.535E-02
DAV:   8    -0.679736836618E+03    0.75551E-04   -0.11667E-04   240   0.295E-02
   1 F= -.67973684E+03 E0= -.67973684E+03  d E =-.725892E-21

  free  energy   TOTEN  =      -679.73683662 eV
  energy  without entropy=     -679.73683662  energy(sigma->0) =     -679.73683662

 k-point     1 :       0.2300    0.2700    0.2080
  band No.  band energies     occupation
    184       0.8289      2.00000
    185       0.8634      2.00000
    186       0.9237      2.00000
    187       0.9621      2.00000
    188       1.0025      2.00000
    189       1.0597      2.00000
    190       2.4654      0.00000
    191       4.0820      0.00000
    192       4.2315      0.00000
    193       4.2765      0.00000
    194       4.3883      0.00000
    195       4.4362      0.00000
```

This single point took 2 min of wall time on 16 CPU cores. Its potentials at the atoms were these, and are compared with those of the old charge's relaxed cell. Its atoms are Si 1 to 18, Cl 19 to 42 and Se 43 to 65.

```
       1 -91.4399       2 -91.4626       3 -92.5332       4 -92.5645       5 -91.4649
       6 -91.4887       7 -91.5009       8 -91.7177       9 -92.5556      10 -92.5923
      11 -91.4502      12 -91.4406      13 -91.6722      14 -91.4179      15 -92.5543
      16 -92.5311      17 -91.4027      18 -91.4218      19 -97.8014      20 -97.7912
      21 -97.7988      22 -97.7774      23 -97.7924      24 -97.7921      25 -97.8259
      26 -97.7695      27 -97.7963      28 -97.8161      29 -97.8101      30 -97.8065
      31 -97.7985      32 -97.8298      33 -97.7828      34 -97.7950      35 -97.7583
      36 -97.8093      37 -97.8858      38 -97.7677      39 -97.8136      40 -97.7868
      41 -97.8407      42 -97.8282      43 -60.5156      44 -60.4801      45 -60.4392
      46 -60.4462      47 -60.4995      48 -60.4717      49 -60.4151      50 -60.4912
      51 -60.5199      52 -60.5550      53 -60.4850      54 -60.6812      55 -60.5443
      56 -60.4237      57 -60.6022      58 -60.5032      59 -60.4166      60 -60.4850
      61 -60.4697      62 -60.3940      63 -60.4580      64 -60.4480      65 -60.7328
```

Here p = 0.184, and C = 0.093 V with a scatter of 0.188 V, so the correction is 0.404 − 0.4277 × (−0.816)² + 0.4277 × (0.184)² − (0.184)(0.093) − (+1)(0.055) = +0.062 eV. Charge 0 then relaxes by (−679.7368 + (0.062)) − (−680.4096 + (0.000)) = 0.73 eV.

At charge −1, with the atoms of charge 0, VASP ended with these iterations and levels, in eV.

```
       N       E                     dE             d eps       ncg     rms          rms(c)
...
DAV:  11    -0.676500920513E+03    0.11246E-01   -0.28136E-02  1000   0.445E-01    0.431E-01
DAV:  12    -0.676493879323E+03    0.70412E-02   -0.14615E-02  1048   0.295E-01    0.225E-01
DAV:  13    -0.676488829732E+03    0.50496E-02   -0.51736E-03  1000   0.223E-01    0.103E-01
DAV:  14    -0.676486250747E+03    0.25790E-02   -0.62538E-03   992   0.212E-01    0.840E-02
DAV:  15    -0.676486030785E+03    0.21996E-03   -0.39146E-03   848   0.128E-01    0.581E-02
DAV:  16    -0.676486000448E+03    0.30337E-04   -0.30151E-04   640   0.428E-02
   1 F= -.67648600E+03 E0= -.67648600E+03  d E =-.189467E-12  mag=     1.0000

  free  energy   TOTEN  =      -676.48600045 eV
  energy  without entropy=     -676.48600045  energy(sigma->0) =     -676.48600045

 spin component 1
 k-point     1 :       0.2300    0.2700    0.2080
  band No.  band energies     occupation
    185       1.0122      1.00000
    186       1.0631      1.00000
    187       1.1353      1.00000
    188       1.2191      1.00000
    189       1.3573      1.00000
    190       4.0180      1.00000
    191       4.2360      0.00000
    192       4.3428      0.00000
    193       4.4149      0.00000
    194       4.4526      0.00000
    195       4.5352      0.00000
    196       4.5766      0.00000
 spin component 2
 k-point     1 :       0.2300    0.2700    0.2080
  band No.  band energies     occupation
    184       0.9485      1.00000
    185       1.0231      1.00000
    186       1.0853      1.00000
    187       1.1531      1.00000
    188       1.2560      1.00000
    189       1.3802      1.00000
    190       4.2445      0.00000
    191       4.3649      0.00000
    192       4.4294      0.00000
    193       4.4627      0.00000
    194       4.5200      0.00000
    195       4.6032      0.00000
```

This single point took 3 min of wall time on 16 CPU cores. Its potentials at the atoms were these, and are compared with those of the old charge's relaxed cell. Its atoms are Si 1 to 18, Cl 19 to 42 and Se 43 to 65.

```
       1 -91.4653       2 -91.4737       3 -92.8004       4 -92.7537       5 -91.4297
       6 -91.2575       7 -91.2130       8 -90.5807       9 -92.7216      10 -92.7573
      11 -91.3025      12 -91.3304      13 -90.4465      14 -91.2433      15 -92.7346
      16 -92.7549      17 -91.2143      18 -91.4149      19 -97.9726      20 -98.0529
      21 -97.9807      22 -98.0389      23 -98.0523      24 -98.0131      25 -98.0123
      26 -98.0342      27 -97.9903      28 -97.9685      29 -97.9961      30 -97.9485
      31 -97.9774      32 -97.9784      33 -98.0278      34 -97.9538      35 -98.0146
      36 -97.9872      37 -98.0062      38 -98.0175      39 -97.9892      40 -97.9715
      41 -97.9961      42 -97.9534      43 -60.4472      44 -60.4552      45 -60.5065
      46 -60.4641      47 -60.4141      48 -60.3321      49 -60.4761      50 -60.3748
      51 -60.2764      52 -60.3251      53 -60.3908      54 -60.0942      55 -60.3971
      56 -60.3087      57 -59.9657      58 -60.4323      59 -60.1703      60 -60.3067
      61 -60.1459      62 -60.3789      63 -60.4121      64 -60.4336      65 -59.8169
```

Here p = 0.000, and C = −0.074 V with a scatter of 0.139 V, so the correction is 0.000 − 0.4277 × (0.000)² + 0.4277 × (−1.000)² − (−1.000)(−0.074) − (−1)(0.000) = +0.354 eV. Charge −1 then relaxes by (−676.4860 + (0.354)) − (−677.1284 + (0.404)) = 0.59 eV.

The level is the difference of the two formation energies, 4.84 − (1.93) = 2.91 eV above the valence band. Between the two relaxed structures the atoms move by ΔQ = √(Σ m Δr²) = 8.07 amu^½ Å, and the furthest by 0.53 Å. ΔQ counts only the supercell's atoms, so the frequency takes the relaxation energies E′ before any correction, 0.673 eV at charge 0 and 0.642 eV at −1. Taking that one coordinate as harmonic, ħω = ħ√(2E′)/ΔQ is then 9.3 and 9.1 meV. The Huang–Rhys factors, the corrected energies over those, are 79.0 and 65.2. An emission band's width is √(8 ln 2) S_g ħω_g √(coth(ħω_e/2kT)/S_e), where g is the state that it ends in and e the one that it starts from.

| The carrier comes from or goes to the | Zero-phonon line (eV) | Absorption (eV) | Emission (eV) | Width at 300 K (eV) |
|---|---|---|---|---|
| conduction band | 3.63 − 2.91 = 0.72 | 0.72 + 0.73 = 1.45 ± 0.14 | 0.72 − 0.59 = 0.13 ± 0.15 | 0.37 |
| valence band | 2.91 | 2.91 + 0.59 = 3.50 ± 0.15 | 2.91 − 0.73 = 2.18 ± 0.14 | 0.51 |

## The Cl vacancy (+1/0)

Among the native defects, the two relaxed states gave these values.

| State | E_defect − E_perfect (eV) | Far atoms' constant (V) | E_corr (eV) | E_f against the pure elements, at E_F = 0 (eV) |
|---|---|---|---|---|
| Cl vacancy at +1 | 7.523 | 0.137 | 0.212 | 2.56 |
| Cl vacancy at 0 | 9.271 | 0.000 | 0.000 | 3.32 |

At charge +1, with the atoms of charge 0, VASP ended with these iterations and levels, in eV.

```
       N       E                     dE             d eps       ncg     rms          rms(c)
...
DAV:  16    -0.687841462362E+03    0.25687E-02   -0.11953E-03   256   0.308E-02    0.706E-01
DAV:  17    -0.687835534281E+03    0.59281E-02   -0.17336E-02   384   0.961E-02    0.147E-01
DAV:  18    -0.687834398998E+03    0.11353E-02   -0.64571E-03   384   0.186E-01    0.348E-01
DAV:  19    -0.687833352954E+03    0.10460E-02   -0.77372E-04   360   0.626E-02    0.356E-01
DAV:  20    -0.687833169104E+03    0.18385E-03   -0.25461E-05   240   0.100E-02    0.361E-01
DAV:  21    -0.687833139908E+03    0.29196E-04   -0.10146E-05   224   0.621E-03
   1 F= -.68783314E+03 E0= -.68782740E+03  d E =-.114709E-01

  free  energy   TOTEN  =      -687.83313991 eV
  energy  without entropy=     -687.82166902  energy(sigma->0) =     -687.82740447

 k-point     1 :       0.2300    0.2700    0.2080
  band No.  band energies     occupation
    183       0.7222      2.00000
    184       0.8250      2.00000
    185       0.8486      2.00000
    186       0.8639      2.00000
    187       0.9073      1.97940
    188       0.9224      1.78844
    189       0.9569      0.23216
    190       4.0709      0.00000
    191       4.2222      0.00000
    192       4.2947      0.00000
    193       4.3888      0.00000
    194       4.4299      0.00000
```

This single point took 3 min of wall time on 16 CPU cores. Its potentials at the atoms were these, and are compared with those of the old charge's relaxed cell. Its atoms are Si 1 to 18, Cl 19 to 41 and Se 42 to 65.

```
       1 -91.5123       2 -91.5396       3 -92.4118       4 -92.9643       5 -91.4950
       6 -91.5917       7 -91.5425       8 -91.5462       9 -92.4787      10 -92.3738
      11 -91.5870      12 -91.5235      13 -91.4949      14 -91.5111      15 -92.3578
      16 -92.3593      17 -91.4782      18 -91.4987      19 -98.4225      20 -97.6219
      21 -97.6402      22 -97.6942      23 -97.7047      24 -98.3971      25 -97.6061
      26 -97.6675      27 -97.5909      28 -97.7387      29 -98.3993      30 -97.7223
      31 -97.7359      32 -97.6782      33 -97.6608      34 -97.7627      35 -97.5917
      36 -97.6791      37 -97.6105      38 -97.5855      39 -97.5916      40 -97.5733
      41 -97.5875      42 -60.5445      43 -60.6080      44 -60.5611      45 -60.5897
      46 -60.5637      47 -60.8238      48 -60.6280      49 -60.5397      50 -60.6216
      51 -60.6712      52 -60.5710      53 -60.5953      54 -60.5753      55 -60.5417
      56 -60.5829      57 -60.6149      58 -60.5161      59 -60.6074      60 -60.5436
      61 -60.6148      62 -60.5323      63 -60.5319      64 -60.5505      65 -60.5763
```

Here p = 0.000, and C = 0.139 V with a scatter of 0.153 V, so the correction is 0.000 − 0.4277 × (0.000)² + 0.4277 × (1.000)² − (1.000)(0.139) − (+1)(0.000) = +0.289 eV. Charge +1 then relaxes by (−687.8274 + (0.289)) − (−688.9700 + (0.212)) = 1.22 eV.

At charge 0, with the atoms of charge +1, VASP ended with these iterations and levels, in eV.

```
       N       E                     dE             d eps       ncg     rms          rms(c)
...
DAV:  12    -0.685018669080E+03   -0.18385E-01   -0.79224E-02   904   0.444E-01    0.254E+00
DAV:  13    -0.685021058642E+03   -0.23896E-02   -0.89914E-02  1016   0.502E-01    0.271E+00
DAV:  14    -0.685019587809E+03    0.14708E-02   -0.39234E-02   880   0.285E-01    0.556E-01
DAV:  15    -0.685020599190E+03   -0.10114E-02   -0.43153E-03   848   0.141E-01    0.206E-01
DAV:  16    -0.685020566984E+03    0.32206E-04   -0.19211E-03   864   0.942E-02    0.723E-02
DAV:  17    -0.685020554606E+03    0.12378E-04   -0.74454E-04   736   0.563E-02
   1 F= -.68502055E+03 E0= -.68502047E+03  d E =-.174883E-03  mag=     1.0000

  free  energy   TOTEN  =      -685.02055461 eV
  energy  without entropy=     -685.02037972  energy(sigma->0) =     -685.02046716

 spin component 1
 k-point     1 :       0.2300    0.2700    0.2080
  band No.  band energies     occupation
    184       0.9914      1.00000
    185       1.0231      1.00000
    186       1.0352      1.00000
    187       1.0649      1.00000
    188       1.0857      1.00000
    189       4.1005      0.99805
    190       4.1821      0.00195
    191       4.3644      0.00000
    192       4.4306      0.00000
    193       4.4673      0.00000
    194       4.5313      0.00000
    195       4.5901      0.00000
 spin component 2
 k-point     1 :       0.2300    0.2700    0.2080
  band No.  band energies     occupation
    183       0.9053      1.00000
    184       0.9960      1.00000
    185       1.0271      1.00000
    186       1.0400      1.00000
    187       1.0689      1.00000
    188       1.0903      1.00000
    189       4.2041      0.00000
    190       4.3819      0.00000
    191       4.4487      0.00000
    192       4.5227      0.00000
    193       4.5657      0.00000
    194       4.6096      0.00000
```

This single point took 3 min of wall time on 16 CPU cores. Its potentials at the atoms were these, and are compared with those of the old charge's relaxed cell. Its atoms are Si 1 to 18, Cl 19 to 41 and Se 42 to 65.

```
       1 -91.3523       2 -91.3195       3 -92.4697       4 -92.6828       5 -91.3270
       6 -91.3456       7 -91.3699       8 -91.3552       9 -92.6080      10 -92.5435
      11 -91.3869      12 -91.3587      13 -91.3502      14 -91.3555      15 -92.5143
      16 -92.6184      17 -91.3226      18 -91.2734      19 -98.1517      20 -97.9945
      21 -97.8819      22 -98.2423      23 -98.9042      24 -98.1083      25 -97.7812
      26 -98.2418      27 -97.7586      28 -97.8411      29 -98.4558      30 -97.8702
      31 -97.8654      32 -97.7990      33 -97.8508      34 -97.8560      35 -97.8429
      36 -97.7829      37 -97.7880      38 -97.7414      39 -97.7754      40 -97.8971
      41 -97.7707      42 -60.3726      43 -60.3470      44 -60.3683      45 -60.3465
      46 -60.3948      47 -60.3783      48 -60.3693      49 -60.3945      50 -60.4208
      51 -60.3825      52 -60.4045      53 -60.3971      54 -60.4155      55 -60.3638
      56 -60.3847      57 -60.4077      58 -60.3674      59 -60.4039      60 -60.3805
      61 -60.3950      62 -60.3575      63 -60.3388      64 -60.3723      65 -60.4079
```

Here p = −0.184, and C = −0.178 V with a scatter of 0.346 V, so the correction is 0.212 − 0.4277 × (0.816)² + 0.4277 × (−0.184)² − (−0.184)(−0.178) − (−1)(0.137) = +0.046 eV. Charge 0 then relaxes by (−685.0205 + (0.046)) − (−687.2218 + (0.000)) = 2.25 eV.

The level is the difference of the two formation energies, 3.32 − (2.56) = 0.76 eV above the valence band. No band shape: the two structures differ by up to 1.3 Å, by a rebuilding or a change of site, so absorption and emission needn't belong to one cycle.

| The carrier comes from or goes to the | Zero-phonon line (eV) | Absorption (eV) | Emission (eV) | Width at 300 K (eV) |
|---|---|---|---|---|
| conduction band | 3.63 − 0.76 = 2.87 | 2.87 + 1.22 = 4.09 ± 0.16 | 2.87 − 2.25 = 0.62 ± 0.33 |  |
| valence band | 0.76 | 0.76 + 2.25 = 3.01 ± 0.33 | 0.76 − 1.22 = −0.46 ± 0.16 (so no light) |  |

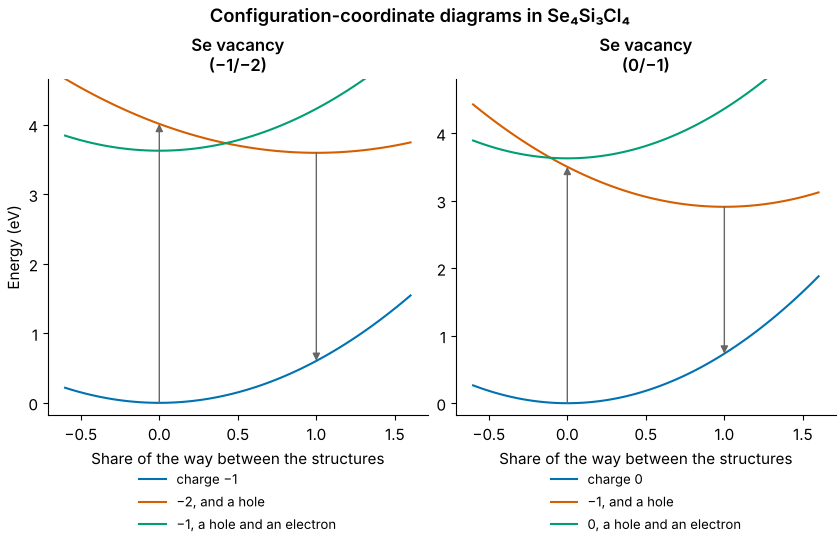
For two transitions that have a band shape, each charge state's energy along the straight line between the two relaxed structures, drawn as a parabola through its two calculated points. The arrow up is absorption of an electron from the valence band into the defect, and any arrow down is emission as a hole is caught. The green curve is the blue one raised by the gap.

## Limits

Only two points fix each parabola, so a large change of structure is described roughly. No transition's strength was calculated, nor the rate at which it would pass without light, so these are where bands would lie and not how bright they would be. An absorption above the gap would be hidden by the crystal's own. The error bars leave out the cell's size and the functional. The Cl interstitial (+1/0) and Cl interstitial (0/−1) are left out, as the orbital that would be filled or emptied is centred far from the defect. For the Cl vacancy (+1/0), at the other charge's atoms, charge +1 lies 0.35 eV higher than the orbitals' levels imply, so a lower state, such as one with other spins, was probably missed, and absorption into it may start that much lower, and emission lie that much higher.

Further known sources of error: the choice of spin order or orbital filling.
